# Local structure and the atoms' vibrations: ErCrInO5, polymorph F1

The nominal charges in ErCrInO5 are Er +3, Cr +6, In +1 and O -2.

The phonons here are calculated in the learned interatomic potential that was used for the structure search.

Total scattering and X-ray absorption fine structure see distances between atoms, blurred by vibration. Neighbours tend to move together, so the blur is less than their separate motions would give. For two atoms joined by the unit vector d, the mean square relative displacement is σ² = d·U₁·d + d·U₂·d − 2⟨(d·u₁)(d·u₂)⟩, where U is an atom's own mean square displacement and the last term is summed over all the phonons with their phases.

Polymorph F1's values are those of ordering F1-1 (Pmc2_1, 32 atoms) alone. It stands for 100% of the weight at 300 K, which is its own and that of any other orderings that weren't calculated and are assigned to it. It is periodic, so disorder among the sites isn't included.

## Polymorph F1

The phonons are the learned potential's, from a supercell of 3200 atoms and a mesh of 10×8×6 wave vectors. Distances are those of its static structure, with no thermal expansion.

### Near contacts

Each row is a set of contacts that symmetry makes equal, in the first shell of its two elements. Two elements are listed if their shortest distance is within 1.25 times the larger of their nearest-neighbour distances. A shell ends at the widest gap in their distances that begins within 1.35 times the shortest. σ² is in Å². The last column is the share of the two atoms' separate motion at 300 K that their moving together removes.

| Pair | Length (Å) | In the primitive cell | σ² at 20 K | σ² at 100 K | σ² at 200 K | σ² at 300 K | σ² at 450 K | σ² at 600 K | Correlation |
| --- | --- | --- | --- | --- | --- | --- | --- | --- | --- |
| Cr–O | 1.769 | 4 | 0.0020 | 0.0020 | 0.0021 | 0.0022 | 0.0026 | 0.0031 | 72% |
| Cr–O | 1.885 | 4 | 0.0030 | 0.0033 | 0.0041 | 0.0051 | 0.0068 | 0.0087 | 46% |
| Cr–O | 1.934 | 4 | 0.0027 | 0.0028 | 0.0030 | 0.0034 | 0.0044 | 0.0054 | 57% |
| Cr–O | 1.976 | 4 | 0.0036 | 0.0039 | 0.0049 | 0.0062 | 0.0085 | 0.0109 | 39% |
| Cr–O | 1.985 | 4 | 0.0030 | 0.0031 | 0.0035 | 0.0042 | 0.0055 | 0.0070 | 50% |
| Cr–O | 2.033 | 4 | 0.0032 | 0.0033 | 0.0037 | 0.0045 | 0.0060 | 0.0076 | 47% |
| In–O | 2.062 | 2 | 0.0022 | 0.0022 | 0.0025 | 0.0029 | 0.0036 | 0.0045 | 67% |
| In–O | 2.079 | 4 | 0.0023 | 0.0023 | 0.0026 | 0.0030 | 0.0039 | 0.0048 | 61% |
| In–O | 2.099 | 2 | 0.0024 | 0.0025 | 0.0029 | 0.0035 | 0.0045 | 0.0057 | 65% |
| In–O | 2.101 | 4 | 0.0023 | 0.0024 | 0.0026 | 0.0031 | 0.0040 | 0.0050 | 60% |
| In–O | 2.129 | 4 | 0.0027 | 0.0027 | 0.0031 | 0.0037 | 0.0048 | 0.0060 | 57% |
| In–O | 2.150 | 4 | 0.0028 | 0.0029 | 0.0033 | 0.0040 | 0.0053 | 0.0068 | 53% |
| In–O | 2.380 | 2 | 0.0044 | 0.0051 | 0.0073 | 0.0099 | 0.0141 | 0.0184 | 19% |
| Er–O | 2.200 | 4 | 0.0027 | 0.0028 | 0.0033 | 0.0041 | 0.0055 | 0.0069 | 62% |
| Er–O | 2.238 | 4 | 0.0025 | 0.0026 | 0.0032 | 0.0039 | 0.0052 | 0.0066 | 58% |
| Er–O | 2.253 | 4 | 0.0029 | 0.0031 | 0.0036 | 0.0045 | 0.0061 | 0.0078 | 53% |
| Er–O | 2.309 | 2 | 0.0030 | 0.0033 | 0.0041 | 0.0052 | 0.0072 | 0.0092 | 41% |
| Er–O | 2.310 | 2 | 0.0030 | 0.0034 | 0.0043 | 0.0055 | 0.0075 | 0.0096 | 47% |
| Er–O | 2.354 | 4 | 0.0034 | 0.0037 | 0.0046 | 0.0060 | 0.0083 | 0.0107 | 39% |
| Er–O | 2.435 | 4 | 0.0043 | 0.0049 | 0.0067 | 0.0090 | 0.0128 | 0.0167 | 27% |
| Er–O | 2.445 | 2 | 0.0040 | 0.0052 | 0.0078 | 0.0107 | 0.0153 | 0.0201 | 19% |
| Er–O | 2.573 | 2 | 0.0039 | 0.0047 | 0.0067 | 0.0090 | 0.0129 | 0.0168 | 12% |

Where a shell is narrow, a measurement sees its thermal σ² and the static variance of its lengths added together. By kind, and split at any gap of over 0.2 Å, these are:

| Pair | Contacts in the primitive cell | Mean length (Å) | Static variance (Å²) | Thermal σ² at 20 K (Å²) | At 300 K | Range of lengths (Å) | Range of σ² at 300 K |
| --- | --- | --- | --- | --- | --- | --- | --- |
| Cr–O | 24 | 1.930 | 0.0073 | 0.0029 | 0.0043 | 1.769 to 2.033 | 0.0022 to 0.0062 |
| In–O from 2.06 Å | 20 | 2.108 | 0.0008 | 0.0025 | 0.0034 | 2.062 to 2.150 | 0.0029 to 0.0040 |
| In–O from 2.38 Å | 2 | 2.380 | 0.0000 | 0.0044 | 0.0099 | 2.380 to 2.380 | 0.0099 to 0.0099 |
| Er–O | 28 | 2.328 | 0.0113 | 0.0033 | 0.0061 | 2.200 to 2.573 | 0.0039 to 0.0107 |

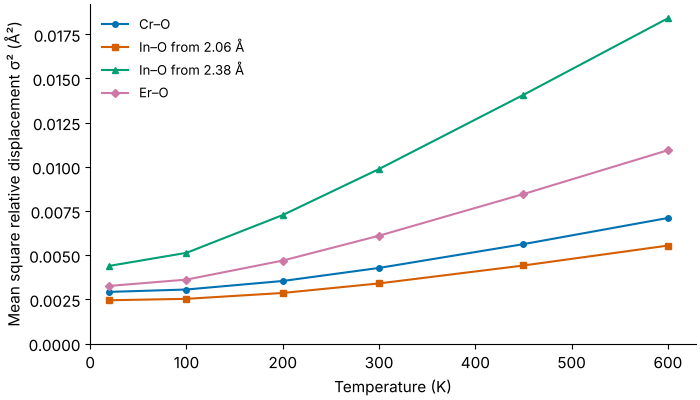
The mean σ² of each kind of near contact in F1. A stiff bond has a small value that rises slowly.

### Pair distribution

Every pair within 13.5 Å adds a Gaussian of variance σ² at its distance. With ρᵢⱼ(r) the pairs of two elements per Å and per atom, each counted from both of its atoms, ρ the atoms per Å³ and w an element's weight, G(r) = Σ wᵢ·wⱼ·ρᵢⱼ(r)/(⟨w⟩²·r) − 4πr·ρ. Here ρ = 1/11.905. For X-rays w is taken as the atomic number, and for neutrons it is the natural element's scattering length in pymatgen's table. At 300 K, in 1/Å²:

| r (Å) | X-rays | neutrons |
| --- | --- | --- |
| 1.20 | −1.27 | −1.27 |
| 1.30 | −1.37 | −1.37 |
| 1.40 | −1.48 | −1.48 |
| 1.50 | −1.58 | −1.58 |
| 1.60 | −1.69 | −1.69 |
| 1.70 | −1.62 | −1.48 |
| 1.80 | −1.35 | −0.90 |
| 1.90 | −1.11 | −0.38 |
| 2.00 | −0.36 | 0.45 |
| 2.10 | 1.25 | 1.61 |
| 2.20 | 0.94 | 1.79 |
| 2.30 | 0.30 | 1.26 |
| 2.40 | −0.83 | −0.12 |
| 2.50 | −1.59 | 0.00 |
| 2.60 | −2.00 | 0.97 |
| 2.70 | −2.36 | 0.61 |
| 2.80 | −2.54 | −0.10 |
| 2.90 | −2.27 | −0.22 |
| 3.00 | −2.31 | −0.24 |
| 3.10 | −1.55 | −0.12 |
| 3.20 | −0.27 | 0.07 |
| 3.30 | 0.72 | −0.12 |
| 3.40 | 3.26 | 0.25 |
| 3.50 | 6.11 | 0.58 |
| 3.60 | 7.13 | 0.32 |
| 3.70 | 3.30 | −0.69 |
| 3.80 | −1.00 | −1.23 |
| 3.90 | 1.81 | −0.46 |
| 4.00 | 3.96 | 0.35 |
| 4.10 | 0.13 | −0.08 |
| 4.20 | −2.21 | −0.91 |
| 4.30 | −1.93 | −0.96 |
| 4.40 | −1.01 | −0.35 |
| 4.50 | −0.72 | −0.10 |
| 4.60 | −0.05 | 0.39 |
| 4.70 | 0.36 | 0.86 |
| 4.80 | −0.35 | 0.89 |
| 4.90 | −1.40 | 0.73 |
| 5.00 | −1.86 | 1.25 |
| 5.10 | −2.50 | 1.47 |
| 5.20 | −1.89 | 0.79 |
| 5.30 | −0.06 | 0.28 |
| 5.40 | 0.66 | −0.08 |
| 5.50 | −1.30 | −1.17 |
| 5.60 | −3.22 | −1.89 |
| 5.70 | −2.93 | −1.70 |
| 5.80 | −1.41 | −0.74 |
| 5.90 | 0.23 | −0.02 |
| 6.00 | 1.12 | 0.04 |
| 6.10 | 1.75 | −0.38 |
| 6.20 | 0.59 | −1.36 |
| 6.30 | 1.24 | −0.65 |
| 6.40 | 2.59 | 0.57 |
| 6.50 | 2.19 | 0.59 |
| 6.60 | 0.53 | 0.76 |
| 6.70 | 1.11 | 1.21 |
| 6.80 | 2.82 | 1.13 |
| 6.90 | 2.00 | 0.71 |
| 7.00 | 0.23 | 0.04 |
| 7.10 | −0.80 | −0.93 |
| 7.20 | −1.83 | −1.41 |
| 7.30 | −0.94 | −0.09 |
| 7.40 | 0.26 | 1.08 |
| 7.50 | 1.50 | 1.30 |
| 7.60 | 2.02 | 1.24 |
| 7.70 | 0.60 | 0.57 |
| 7.80 | −0.83 | 0.11 |
| 7.90 | −0.29 | 0.55 |
| 8.00 | −0.85 | 0.11 |

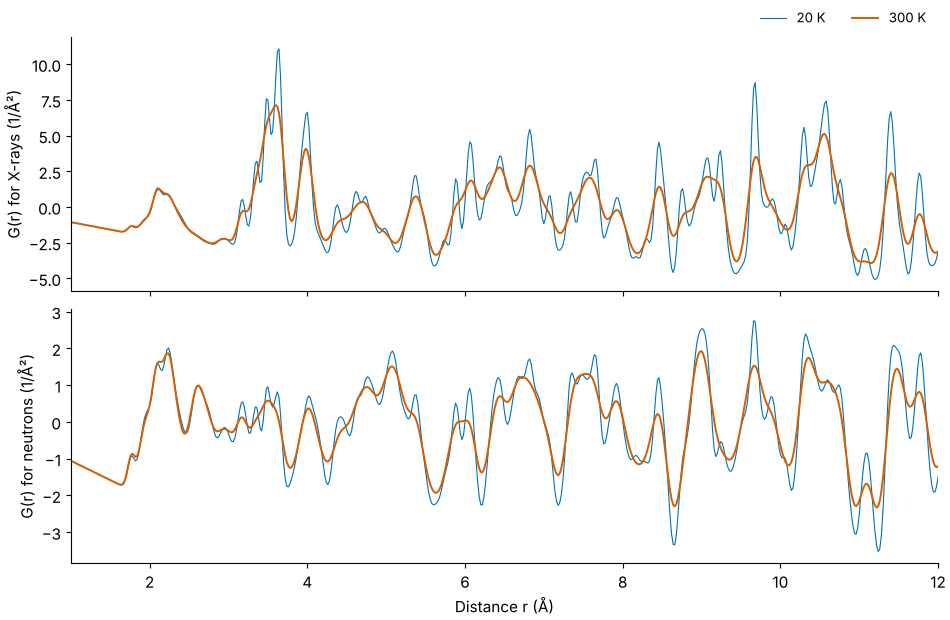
The reduced pair distribution function of F1 at 20 and 300 K, weighted for X-rays and for neutrons. The peaks' widths come from harmonic vibration alone, with no instrument's blur.

### Kinetic energies and isotopes

An atom's kinetic energy K is half of its share of every mode's energy, and its mean force constant is its mass times its mean square angular frequency. K exceeds the classical 3kT/2 by an amount that, when hot, goes as the force constant over the mass, so among one element's sites the stiffest draws the heavy isotopes most. Modes too soft to count elsewhere are given their classical energy here. For a nominal isotope one unit heavier than the element's mean mass m, whether or not it has one, ln β = (K/kT − 3/2)/(m + 1), to first order in the mass. For the first site below at 300 K that is (52.474/25.852 − 1.5)/(16.00 + 1) = 31.17×10⁻³. Between two phases at equilibrium the difference of their 1000 ln β is the vibrational part of the fractionation, per thousand. In the heaviest elements the nucleus's size matters more.

| Element | Atoms | Nearest neighbour (Å) | K at 20 K (meV) | K at 300 K | K at 600 K | Force constant (N/m) | 1000 ln β at 300 K | At 600 K |
| --- | --- | --- | --- | --- | --- | --- | --- | --- |
| O | 2 | 1.976 | 40.268 | 52.474 | 84.845 | 189 | 31.17 | 8.29 |
| O | 2 | 1.885 | 44.222 | 55.832 | 86.853 | 244 | 38.81 | 10.58 |
| O | 4 | 1.985 | 42.116 | 54.122 | 85.839 | 216 | 34.91 | 9.42 |
| O | 2 | 1.934 | 43.639 | 54.680 | 86.098 | 223 | 36.19 | 9.72 |
| O | 4 | 1.769 | 44.026 | 56.702 | 87.476 | 262 | 40.79 | 11.29 |
| O | 2 | 2.033 | 41.194 | 53.663 | 85.607 | 210 | 33.87 | 9.16 |
| O | 4 | 2.129 | 39.698 | 52.173 | 84.683 | 185 | 30.48 | 8.11 |
| Cr | 4 | 1.769 | 30.927 | 48.178 | 82.577 | 425 | 6.86 | 1.83 |
| In | 2 | 2.062 | 17.160 | 41.973 | 79.214 | 306 | 1.07 | 0.28 |
| In | 2 | 2.099 | 16.789 | 41.877 | 79.163 | 296 | 1.04 | 0.27 |
| Er | 2 | 2.238 | 12.702 | 40.468 | 78.419 | 231 | 0.39 | 0.10 |
| Er | 2 | 2.200 | 12.241 | 40.462 | 78.418 | 231 | 0.39 | 0.10 |

## Limits

The motion is harmonic, so the peaks are symmetric. These values have no error bar of their own. The potential has no spins, so magnetic order, its heat capacity and its coupling to the lattice are left out. No separate long-range electric term is added to the phonons, so the splitting of longitudinal from transverse optical modes is missing at Γ and rough near it. Neutrons are strongly absorbed by natural In, and that absorption is left out.
